# Isotope shifts of the vibrations: BaSr2Br3Cl3, polymorph F1

The nominal charges in BaSr2Br3Cl3 are Ba +2, Sr +2, Br -1 and Cl -1.

## Ordering F1-22 (P1)

It stands for 92% of the polymorph at 300 K. Its modes are its own, so what follows isn't averaged with other orderings.

The modes are from r²SCAN+rVV10, in our DFT code.

Changing an isotope changes the masses and leaves the force constants alone, so the shifts show which atoms each line belongs to. The dynamical matrix was built again from the force constants that were calculated for the vibrations at Γ, with each of the elements below in turn given another mass, and modes were paired by the overlap of their eigenvectors. A star marks a pair whose squared overlap is under 0.7, where the new mass mixes neighbouring modes and the shift means little. The masses are physical constants.

| Element | Usual mass (amu) | Substituted mass (amu) |
| --- | --- | --- |
| Cl | 35.450 | 36.966 |
| Br | 79.904 | 80.916 |
| Sr | 87.620 | 85.909 |
| Ba | 137.327 | 133.905 |

| cm⁻¹ | Symmetry | Cl's share (%), and shift with ³⁷Cl (cm⁻¹) | Br's share (%), and shift with ⁸¹Br (cm⁻¹) | Sr's share (%), and shift with ⁸⁶Sr (cm⁻¹) | Ba's share (%), and shift with ¹³⁴Ba (cm⁻¹) |
| --- | --- | --- | --- | --- | --- |
| 44.8 | A | 17, -0.16 | 36, -0.10 | 34, 0.15 | 14, 0.07 |
| 47.1 | A | 14, -0.14 | 36, -0.11 | 21, 0.10 | 28, 0.16 |
| 54.0 | A | 13, -0.15 | 37, -0.13 | 32, 0.17 | 18, 0.12 |
| 55.0 | A | 11, -0.13 | 26, -0.08 | 43, 0.26* | 20, 0.15* |
| 55.0 | A | 10, -0.12 | 36, -0.14* | 37, 0.16* | 18, 0.11* |
| 56.8 | A | 12, -0.15 | 28, -0.10 | 42, 0.23 | 18, 0.13 |
| 58.6 | A | 10, -0.12 | 24, -0.09 | 34, 0.19 | 33, 0.24 |
| 59.9 | A | 13, -0.17 | 38, -0.14 | 29, 0.17 | 20, 0.15 |
| 61.4 | A | 8, -0.11 | 18, -0.07 | 41, 0.24 | 33, 0.25 |
| 62.0 | A | 7, -0.10 | 28, -0.11 | 30, 0.18 | 34, 0.26 |
| 63.5 | A | 10, -0.13 | 38, -0.15 | 29, 0.18 | 23, 0.18 |
| 65.2 | A | 12, -0.16 | 43, -0.18 | 21, 0.13 | 24, 0.20 |
| 66.1 | A | 11, -0.16 | 42, -0.18 | 21, 0.13 | 25, 0.19 |
| 66.6 | A | 9, -0.13 | 34, -0.15 | 22, 0.15 | 34, 0.29 |
| 67.5 | A | 8, -0.11 | 24, -0.10 | 44, 0.29 | 24, 0.21 |
| 68.3 | A | 9, -0.13 | 18, -0.08 | 35, 0.23 | 39, 0.33 |
| 70.2 | A | 11, -0.17 | 32, -0.14 | 40, 0.27 | 17, 0.12* |
| 70.3 | A | 10, -0.15 | 32, -0.14 | 44, 0.30 | 14, 0.16* |
| 71.8 | A | 10, -0.16 | 29, -0.13 | 40, 0.28 | 21, 0.19 |
| 73.3 | A | 8, -0.13 | 48, -0.22 | 33, 0.25 | 11, 0.09 |
| 73.5 | A | 8, -0.13 | 57, -0.26 | 28, 0.20 | 7, 0.08 |
| 75.1 | A | 9, -0.14 | 53, -0.25 | 29, 0.21 | 9, 0.09 |
| 76.1 | A | 9, -0.14 | 53, -0.25 | 35, 0.26 | 4, 0.04 |
| 77.6 | A | 7, -0.12 | 57, -0.28 | 25, 0.19 | 10, 0.10 |
| 78.3 | A | 5, -0.09 | 63, -0.31 | 19, 0.15 | 12, 0.12 |
| 78.8 | A | 5, -0.08 | 66, -0.33 | 21, 0.17 | 8, 0.08 |
| 79.4 | A | 7, -0.11 | 71, -0.35 | 16, 0.13 | 7, 0.07 |
| 82.2 | A | 5, -0.09 | 72, -0.37 | 16, 0.13 | 7, 0.08 |
| 82.7 | A | 5, -0.09 | 76, -0.39 | 17, 0.13 | 3, 0.03 |
| 83.8 | A | 3, -0.06 | 68, -0.36 | 19, 0.16 | 9, 0.09 |
| 84.3 | A | 5, -0.08 | 68, -0.36 | 20, 0.16 | 8, 0.08 |
| 84.9 | A | 6, -0.11 | 72, -0.38 | 17, 0.14 | 5, 0.06 |
| 86.3 | A | 4, -0.07 | 73, -0.39 | 18, 0.16 | 5, 0.05 |
| 87.5 | A | 7, -0.13 | 63, -0.35 | 18, 0.16 | 12, 0.13 |
| 87.7 | A | 4, -0.08 | 76, -0.42 | 15, 0.14 | 4, 0.05 |
| 89.5 | A | 6, -0.12 | 59, -0.34 | 22, 0.19 | 13, 0.14 |
| 90.7 | A | 5, -0.09 | 79, -0.45 | 9, 0.08 | 7, 0.08 |
| 91.6 | A | 5, -0.10 | 72, -0.41 | 16, 0.15 | 7, 0.08 |
| 92.2 | A | 5, -0.09 | 76, -0.44 | 17, 0.16 | 3, 0.03 |
| 93.3 | A | 6, -0.12 | 80, -0.47 | 11, 0.10 | 3, 0.03 |
| 94.9 | A | 4, -0.07 | 70, -0.42 | 17, 0.16 | 10, 0.11 |
| 95.5 | A | 4, -0.08 | 69, -0.42 | 24, 0.21 | 3, 0.03 |
| 96.2 | A | 3, -0.07 | 76, -0.45 | 10, 0.10 | 10, 0.12 |
| 96.5 | A | 5, -0.10 | 53, -0.32 | 27, 0.26 | 16, 0.19 |
| 97.7 | A | 3, -0.06 | 78, -0.48 | 15, 0.13 | 5, 0.06 |
| 98.7 | A | 5, -0.12 | 52, -0.32 | 33, 0.32 | 10, 0.12 |
| 99.3 | A | 5, -0.11 | 62, -0.38 | 21, 0.21 | 12, 0.16 |
| 100.1 | A | 4, -0.08 | 61, -0.39 | 25, 0.25 | 10, 0.13 |
| 100.6 | A | 5, -0.12 | 75, -0.47 | 13, 0.13 | 6, 0.08 |
| 101.1 | A | 4, -0.08 | 70, -0.44 | 22, 0.22 | 4, 0.05 |
| 101.7 | A | 2, -0.04 | 70, -0.44 | 18, 0.18 | 11, 0.14 |
| 102.5 | A | 3, -0.07 | 60, -0.39 | 23, 0.23 | 14, 0.18 |
| 103.3 | A | 3, -0.07 | 68, -0.44 | 19, 0.20 | 10, 0.13 |
| 105.4 | A | 3, -0.07 | 61, -0.40 | 27, 0.28 | 9, 0.12 |
| 107.0 | A | 3, -0.06 | 59, -0.39 | 20, 0.21 | 18, 0.24 |
| 107.6 | A | 2, -0.04 | 71, -0.48 | 16, 0.17 | 12, 0.15 |
| 109.7 | A | 4, -0.09 | 64, -0.45 | 13, 0.14 | 19, 0.27 |
| 111.0 | A | 6, -0.14 | 33, -0.23 | 27, 0.30 | 34, 0.49 |
| 113.2 | A | 5, -0.13 | 45, -0.32 | 28, 0.29 | 22, 0.31 |
| 114.1 | A | 5, -0.13 | 7, -0.05 | 61, 0.69 | 27, 0.39 |
| 115.7 | A | 4, -0.09 | 15, -0.11 | 53, 0.61 | 29, 0.44 |
| 116.9 | A | 6, -0.14 | 16, -0.11 | 62, 0.71 | 17, 0.25 |
| 117.7 | A | 6, -0.15 | 25, -0.18 | 53, 0.64 | 17, 0.25 |
| 120.6 | A | 17, -0.44 | 11, -0.08 | 46, 0.56 | 26, 0.41 |
| 122.9 | A | 13, -0.35 | 8, -0.06 | 66, 0.81 | 13, 0.20 |
| 123.7 | A | 11, -0.28 | 8, -0.06 | 67, 0.82 | 14, 0.23 |
| 126.5 | A | 9, -0.24 | 5, -0.04 | 67, 0.85 | 20, 0.33 |
| 128.0 | A | 8, -0.22 | 4, -0.03 | 72, 0.91 | 16, 0.27 |
| 139.5 | A | 6, -0.21 | 8, -0.07 | 67, 0.93 | 19, 0.34 |
| 152.1 | A | 81, -2.53 | 7, -0.07 | 10, 0.15 | 2, 0.04 |
| 153.2 | A | 79, -2.50 | 8, -0.07 | 11, 0.16 | 2, 0.05 |
| 154.1 | A | 82, -2.60 | 7, -0.07 | 9, 0.14 | 2, 0.04 |
| 155.5 | A | 82, -2.61 | 8, -0.08 | 8, 0.13 | 2, 0.05 |
| 158.3 | A | 83, -2.72 | 11, -0.11 | 5, 0.07 | 2, 0.04 |
| 158.9 | A | 81, -2.64 | 11, -0.11 | 7, 0.11 | 1, 0.02 |
| 162.1 | A | 81, -2.72 | 11, -0.11 | 7, 0.12 | 1, 0.02 |
| 164.0 | A | 82, -2.78 | 9, -0.09 | 6, 0.09 | 3, 0.07 |
| 165.0 | A | 83, -2.82 | 7, -0.07 | 7, 0.11 | 3, 0.07 |
| 166.9 | A | 83, -2.87 | 3, -0.03 | 11, 0.18 | 3, 0.07 |
| 168.3 | A | 82, -2.83 | 7, -0.08 | 7, 0.12 | 4, 0.09 |
| 171.0 | A | 82, -2.91 | 4, -0.05 | 11, 0.19 | 2, 0.05 |
| 175.0 | A | 93, -3.37 | 3, -0.03 | 3, 0.05 | 1, 0.03 |
| 177.0 | A | 85, -3.09 | 6, -0.06 | 7, 0.13 | 2, 0.05 |
| 179.9 | A | 87, -3.22 | 5, -0.06 | 4, 0.06 | 5, 0.11 |
| 181.3 | A | 86, -3.23 | 5, -0.05 | 7, 0.12 | 2, 0.05 |
| 181.7 | A | 86, -3.25 | 5, -0.05 | 7, 0.13 | 2, 0.05 |
| 182.7 | A | 86, -3.22 | 4, -0.05 | 8, 0.14 | 2, 0.06 |
| 186.4 | A | 85, -3.26 | 4, -0.04 | 9, 0.16 | 3, 0.08 |
| 188.2 | A | 87, -3.37 | 4, -0.05 | 7, 0.14 | 2, 0.05 |
| 189.1 | A | 84, -3.27 | 5, -0.06 | 8, 0.16 | 3, 0.07 |
| 190.9 | A | 84, -3.31 | 6, -0.07 | 8, 0.14 | 3, 0.07 |
| 191.9 | A | 85, -3.37 | 5, -0.06 | 9, 0.18 | 1, 0.03 |
| 193.2 | A | 88, -3.51 | 3, -0.04 | 5, 0.09 | 4, 0.10 |
| 194.0 | A | 87, -3.47 | 3, -0.04 | 8, 0.17 | 2, 0.04 |
| 195.7 | A | 87, -3.51 | 4, -0.04 | 6, 0.12 | 4, 0.09 |
| 196.0 | A | 87, -3.50 | 5, -0.06 | 4, 0.07 | 5, 0.13 |
| 197.0 | A | 87, -3.53 | 3, -0.04 | 5, 0.10 | 5, 0.13 |
| 198.9 | A | 90, -3.69 | 4, -0.04 | 4, 0.07 | 3, 0.08 |
| 199.5 | A | 86, -3.53 | 3, -0.04 | 8, 0.16 | 3, 0.09 |
| 201.7 | A | 87, -3.63 | 4, -0.05 | 6, 0.13 | 3, 0.07 |
| 202.2 | A | 89, -3.73 | 3, -0.04 | 6, 0.12 | 2, 0.05 |
| 202.9 | A | 91, -3.79 | 3, -0.04 | 5, 0.10 | 2, 0.04 |
| 205.0 | A | 88, -3.74 | 4, -0.05 | 6, 0.13 | 1, 0.03 |
| 206.5 | A | 87, -3.72 | 2, -0.03 | 7, 0.14 | 3, 0.09 |
| 208.4 | A | 87, -3.75 | 3, -0.04 | 5, 0.10 | 4, 0.12 |

For a small change of mass, or a mode that the element dominates, and unless the mode mixes with a near one of its own symmetry, a shift is close to ω[√(1 − s(1 − m/m′)) − 1], where m and m′ are the two masses and s is the element's share of the kinetic energy. That is exact for a diatomic molecule, and for any mode to first order in the change of mass. For the mode at 203 cm⁻¹ (A) with ³⁷Cl that is 202.9 × [√(1 − 0.906 × 0.0410) − 1] = -3.81 cm⁻¹, against -3.79 from the whole matrix. The shifts are harmonic, and leave out the change of volume and the disorder of a mixture of isotopes.

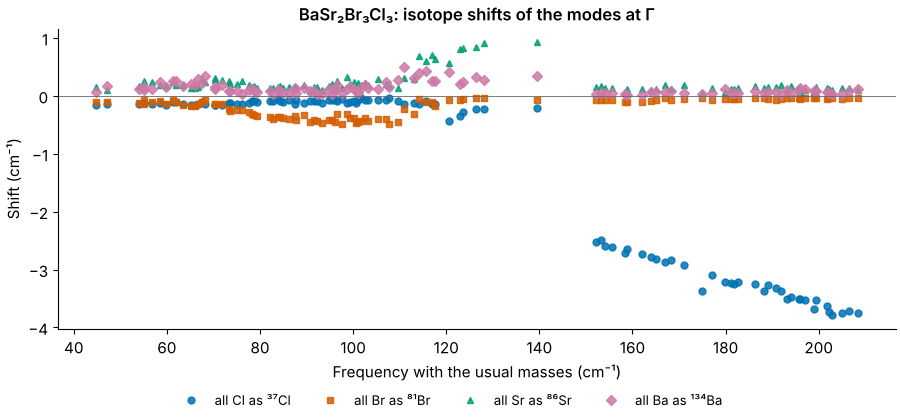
How far each real mode at Γ of ordering F1-22 (P1) moves when all atoms of one element are given another isotope's mass.
